# The melt: density, structure, diffusion, conductivity and viscosity: Zn3BP3O12, polymorph S1

The nominal charges in Zn3BP3O12 are Zn +2, B +3, P +5 and O -2.

Classical molecular dynamics of the melt in a learned interatomic potential, with diffusion from mean squared displacements and viscosity from the Green–Kubo relation. A melt has no memory of a polymorph, so this holds for the composition. The box holds 304 atoms for 82 ps, so the melt cannot part into two liquids or lose a gas as a real one might, and diffusion in so small a box is somewhat too slow. The nuclei are classical, and the potential has no explicit electrons.

A box of 304 atoms was melted at 2600 K and drawn out into a cube. Copies were run at 1.05, 1.2 and 1.35 times 1880 K, a working value that was set from the runs on polymorph S1 and is not a melting point. Each settled for 12 ps and was measured for 20 ps at zero pressure, and then ran for 50 ps at its mean volume with a weak thermostat. The time step was 2 fs.

A run is left out if it swelled to over 2.5 times the volume of the crystal at rest, as when something boils off, or if its volume drifted steadily by over 6% from the first three tenths of the measured stretch to the last three. So is any run hotter than one that swelled.

| T (K) | Volume over the crystal's | Drift (%) | Kept |
| --- | --- | --- | --- |
| 1970 | 1.32 ± 0.02 | -0.1 | yes |
| 2260 | 1.34 ± 0.02 | -3.6 | yes |
| 2540 | 1.33 ± 0.02 | 2.7 | yes |

At 2260 K the volume still changed by over 3%, so the values there are rough.

## Density and heat capacity

The enthalpy is measured from the crystal at rest, whose volume is 11.23 Å³ per atom. Errors are from five blocks, and are doubled, since a melt's blocks are correlated. The density is 1.66054 × 25.887/V, where 25.887 is the mean atomic mass.

| T set (K) | T found (K) | Enthalpy (meV/atom) | V (Å³/atom) | Density (g/cm³) |
| --- | --- | --- | --- | --- |
| 1970 | 1965 | 644.4 ± 9.9 | 14.83 ± 0.26 | 2.898 ± 0.050 |
| 2260 | 2264 | 739.6 ± 13.9 | 14.99 ± 0.26 | 2.867 ± 0.051 |
| 2540 | 2523 | 826.4 ± 4.1 | 14.97 ± 0.22 | 2.871 ± 0.041 |

A melt that is still settling, or boiling, shows a drift. These are successive tenths of each measured stretch, as the enthalpy and V.

| Tenth | 1970 K | 2260 K | 2540 K |
| --- | --- | --- | --- |
| 1 | 645.9, 14.80 | 747.0, 15.22 | 816.7, 14.54 |
| 2 | 635.8, 14.92 | 759.4, 15.77 | 821.1, 14.71 |
| 3 | 633.8, 14.68 | 718.0, 15.18 | 815.2, 14.77 |
| 4 | 655.4, 14.53 | 714.2, 14.68 | 847.3, 14.86 |
| 5 | 648.4, 14.89 | 728.4, 15.13 | 826.8, 14.99 |
| 6 | 646.3, 15.04 | 745.8, 14.61 | 828.2, 15.38 |
| 7 | 653.1, 15.11 | 757.9, 14.85 | 823.4, 15.26 |
| 8 | 666.5, 15.34 | 750.7, 14.59 | 830.5, 15.01 |
| 9 | 656.5, 14.74 | 729.4, 14.71 | 834.8, 15.34 |
| 10 | 602.1, 14.28 | 745.5, 15.19 | 820.3, 14.86 |

A straight line's slope is Σ (T − T̄) y / Σ (T − T̄)², with the temperatures found, and its error is from the points' errors or their scatter, whichever is larger. With y = ln V the expansion is 2.71/155949 = 17 ± 40 × 10⁻⁶/K, and with y the enthalpy the heat capacity is 50847/155949 = 0.3260 meV/K per atom, or 3.78 ± 0.23 k.

## Structure

g(r) is the density of one element's atoms at a distance r from another's, over their mean density. It was gathered in steps of 0.05 Å, and is printed in steps of 0.1 Å from the first that isn't empty.

At 1970 K:

| r (Å) | B–B | B–O | B–P | B–Zn | O–O | O–P | O–Zn | P–P | P–Zn | Zn–Zn |
| --- | --- | --- | --- | --- | --- | --- | --- | --- | --- | --- |
| 1.15 | 0 | 0.11 | 0 | 0 | 0 | 0 | 0 | 0 | 0 | 0 |
| 1.25 | 0 | 4.31 | 0 | 0 | 0 | 0 | 0 | 0 | 0 | 0 |
| 1.35 | 0 | 12.27 | 0 | 0 | 0 | 0.43 | 0 | 0 | 0 | 0 |
| 1.45 | 0 | 8.63 | 0 | 0 | 0 | 8.43 | 0 | 0 | 0 | 0 |
| 1.55 | 0 | 3.09 | 0 | 0 | 0 | 14.29 | 0.01 | 0 | 0 | 0 |
| 1.65 | 0 | 0.82 | 0 | 0 | 0 | 5.99 | 0.26 | 0 | 0 | 0 |
| 1.75 | 0 | 0.26 | 0 | 0 | 0 | 1.43 | 1.70 | 0 | 0 | 0 |
| 1.85 | 0 | 0.10 | 0 | 0 | 0 | 0.28 | 3.74 | 0 | 0 | 0 |
| 1.95 | 0 | 0.04 | 0 | 0 | 0 | 0.05 | 4.12 | 0 | 0 | 0 |
| 2.05 | 0.11 | 0.05 | 0.01 | 0.01 | 0.02 | 0.01 | 3.00 | 0 | 0 | 0 |
| 2.15 | 0.48 | 0.03 | 0.04 | 0 | 0.16 | 0 | 1.95 | 0 | 0 | 0 |
| 2.25 | 1.36 | 0.06 | 0.06 | 0.04 | 0.75 | 0 | 1.23 | 0 | 0 | 0 |
| 2.35 | 3.53 | 0.09 | 0.32 | 0.17 | 1.89 | 0.01 | 0.87 | 0 | 0.05 | 0 |
| 2.45 | 4.51 | 0.13 | 1.12 | 0.27 | 2.89 | 0.01 | 0.64 | 0 | 0.21 | 0.01 |
| 2.55 | 5.47 | 0.18 | 2.20 | 0.61 | 2.83 | 0.02 | 0.52 | 0.04 | 0.57 | 0.11 |
| 2.65 | 3.75 | 0.29 | 3.94 | 0.73 | 2.08 | 0.04 | 0.50 | 0.16 | 1.02 | 0.13 |
| 2.75 | 1.85 | 0.42 | 4.55 | 1.28 | 1.28 | 0.09 | 0.48 | 0.52 | 1.59 | 0.29 |
| 2.85 | 0.61 | 0.63 | 4.07 | 1.31 | 0.89 | 0.16 | 0.48 | 0.96 | 2.21 | 0.43 |
| 2.95 | 0.18 | 0.80 | 1.95 | 1.39 | 0.83 | 0.26 | 0.54 | 1.34 | 2.87 | 0.67 |
| 3.05 | 0.05 | 0.88 | 0.73 | 1.28 | 0.87 | 0.40 | 0.60 | 0.99 | 3.49 | 0.70 |
| 3.15 | 0.07 | 1.02 | 0.29 | 0.98 | 0.90 | 0.53 | 0.69 | 0.57 | 3.72 | 1.03 |
| 3.25 | 0.15 | 1.21 | 0.20 | 0.84 | 0.90 | 0.66 | 0.74 | 0.25 | 3.40 | 1.08 |
| 3.35 | 0.10 | 1.28 | 0.18 | 0.65 | 0.88 | 0.80 | 0.82 | 0.08 | 2.75 | 1.18 |
| 3.45 | 0.11 | 1.39 | 0.25 | 0.59 | 0.88 | 0.91 | 0.89 | 0.04 | 1.93 | 1.17 |
| 3.55 | 0.14 | 1.57 | 0.28 | 0.64 | 0.85 | 0.99 | 1.01 | 0.10 | 1.22 | 1.20 |
| 3.65 | 0.47 | 1.66 | 0.29 | 0.61 | 0.81 | 1.10 | 1.07 | 0.17 | 0.88 | 1.17 |
| 3.75 | 0.60 | 1.58 | 0.48 | 0.75 | 0.77 | 1.27 | 1.16 | 0.24 | 0.66 | 1.11 |
| 3.85 | 0.59 | 1.43 | 0.61 | 0.76 | 0.76 | 1.33 | 1.23 | 0.39 | 0.55 | 1.13 |
| 3.95 | 0.82 | 1.14 | 0.68 | 0.83 | 0.76 | 1.39 | 1.33 | 0.57 | 0.54 | 1.07 |
| 4.05 | 0.85 | 0.98 | 0.74 | 0.91 | 0.78 | 1.38 | 1.41 | 0.70 | 0.52 | 1.03 |
| 4.15 | 0.87 | 0.84 | 0.88 | 0.87 | 0.81 | 1.31 | 1.47 | 0.89 | 0.54 | 1.01 |
| 4.25 | 0.84 | 0.79 | 0.88 | 1.01 | 0.85 | 1.23 | 1.45 | 1.01 | 0.58 | 1.01 |
| 4.35 | 1.24 | 0.79 | 1.11 | 1.08 | 0.92 | 1.19 | 1.37 | 1.17 | 0.58 | 0.95 |
| 4.45 | 1.22 | 0.74 | 1.09 | 1.05 | 1.00 | 1.13 | 1.20 | 1.30 | 0.64 | 0.95 |
| 4.55 | 1.00 | 0.76 | 1.01 | 1.14 | 1.05 | 1.09 | 1.06 | 1.46 | 0.69 | 1.08 |
| 4.65 | 1.14 | 0.76 | 1.15 | 1.14 | 1.10 | 1.05 | 0.96 | 1.56 | 0.73 | 1.05 |
| 4.75 | 1.07 | 0.80 | 1.18 | 1.22 | 1.13 | 0.98 | 0.88 | 1.53 | 0.77 | 1.00 |
| 4.85 | 1.08 | 0.81 | 1.16 | 1.26 | 1.15 | 0.94 | 0.84 | 1.59 | 0.83 | 1.06 |
| 4.95 | 0.83 | 0.85 | 1.18 | 1.29 | 1.14 | 0.94 | 0.83 | 1.55 | 0.82 | 1.05 |
| 5.05 | 0.84 | 0.87 | 1.16 | 1.30 | 1.13 | 0.89 | 0.83 | 1.56 | 0.86 | 1.17 |
| 5.15 | 0.75 | 0.90 | 1.14 | 1.24 | 1.12 | 0.88 | 0.81 | 1.46 | 0.93 | 1.09 |
| 5.25 | 0.68 | 0.91 | 1.08 | 1.24 | 1.12 | 0.88 | 0.84 | 1.53 | 0.97 | 1.08 |
| 5.35 | 0.53 | 0.95 | 1.05 | 1.23 | 1.11 | 0.92 | 0.84 | 1.53 | 0.96 | 1.14 |
| 5.45 | 0.74 | 1.02 | 0.99 | 1.30 | 1.10 | 0.94 | 0.86 | 1.39 | 0.96 | 1.15 |
| 5.55 | 0.60 | 1.03 | 0.93 | 1.15 | 1.06 | 0.98 | 0.89 | 1.31 | 0.98 | 1.21 |
| 5.65 | 0.57 | 1.04 | 0.92 | 1.07 | 1.04 | 1.02 | 0.90 | 1.26 | 0.99 | 1.23 |
| 5.75 | 0.54 | 1.07 | 0.87 | 1.00 | 1.01 | 1.05 | 0.94 | 1.14 | 0.99 | 1.22 |
| 5.85 | 0.69 | 1.13 | 0.84 | 0.89 | 0.97 | 1.06 | 0.94 | 1.02 | 0.94 | 1.23 |
| 5.95 | 0.58 | 1.09 | 0.90 | 0.88 | 0.96 | 1.11 | 0.98 | 0.98 | 0.94 | 1.16 |

At 2260 K:

| r (Å) | B–B | B–O | B–P | B–Zn | O–O | O–P | O–Zn | P–P | P–Zn | Zn–Zn |
| --- | --- | --- | --- | --- | --- | --- | --- | --- | --- | --- |
| 1.15 | 0 | 0.41 | 0 | 0 | 0 | 0 | 0 | 0 | 0 | 0 |
| 1.25 | 0 | 4.96 | 0 | 0 | 0 | 0 | 0 | 0 | 0 | 0 |
| 1.35 | 0 | 11.58 | 0 | 0 | 0 | 0.73 | 0 | 0 | 0 | 0 |
| 1.45 | 0 | 8.11 | 0 | 0 | 0 | 8.41 | 0 | 0 | 0 | 0 |
| 1.55 | 0 | 2.83 | 0 | 0 | 0 | 13.44 | 0.01 | 0 | 0 | 0 |
| 1.65 | 0 | 0.82 | 0 | 0 | 0 | 6.15 | 0.37 | 0 | 0 | 0 |
| 1.75 | 0.15 | 0.22 | 0 | 0 | 0 | 1.74 | 1.90 | 0 | 0 | 0 |
| 1.85 | 0.33 | 0.08 | 0 | 0 | 0 | 0.42 | 3.57 | 0 | 0 | 0 |
| 1.95 | 0.12 | 0.07 | 0.01 | 0 | 0 | 0.10 | 3.76 | 0 | 0 | 0 |
| 2.05 | 0.38 | 0.07 | 0.03 | 0 | 0.03 | 0.03 | 2.85 | 0 | 0 | 0 |
| 2.15 | 0.49 | 0.06 | 0.05 | 0.04 | 0.23 | 0.01 | 1.93 | 0 | 0 | 0 |
| 2.25 | 1.38 | 0.07 | 0.18 | 0.12 | 0.80 | 0.01 | 1.27 | 0 | 0.02 | 0 |
| 2.35 | 2.75 | 0.11 | 0.43 | 0.16 | 1.80 | 0.01 | 0.89 | 0 | 0.12 | 0.02 |
| 2.45 | 3.66 | 0.12 | 0.96 | 0.42 | 2.68 | 0.02 | 0.69 | 0.01 | 0.28 | 0.02 |
| 2.55 | 4.46 | 0.21 | 1.99 | 0.64 | 2.75 | 0.02 | 0.58 | 0.05 | 0.65 | 0.10 |
| 2.65 | 3.68 | 0.30 | 3.37 | 1.12 | 2.09 | 0.05 | 0.52 | 0.18 | 1.12 | 0.16 |
| 2.75 | 2.05 | 0.44 | 3.78 | 1.48 | 1.38 | 0.11 | 0.53 | 0.56 | 1.69 | 0.22 |
| 2.85 | 0.59 | 0.60 | 3.13 | 1.55 | 0.98 | 0.18 | 0.53 | 1.06 | 2.14 | 0.33 |
| 2.95 | 0.34 | 0.78 | 1.82 | 1.65 | 0.87 | 0.28 | 0.56 | 1.37 | 2.81 | 0.63 |
| 3.05 | 0.15 | 0.90 | 0.88 | 1.58 | 0.84 | 0.41 | 0.63 | 1.28 | 3.20 | 0.69 |
| 3.15 | 0.18 | 1.00 | 0.30 | 1.35 | 0.85 | 0.53 | 0.67 | 0.66 | 3.27 | 0.79 |
| 3.25 | 0.17 | 1.11 | 0.21 | 1.11 | 0.87 | 0.67 | 0.74 | 0.33 | 3.29 | 1.01 |
| 3.35 | 0.39 | 1.22 | 0.24 | 0.85 | 0.88 | 0.75 | 0.82 | 0.13 | 2.63 | 0.97 |
| 3.45 | 0.42 | 1.37 | 0.27 | 0.81 | 0.89 | 0.90 | 0.91 | 0.08 | 1.84 | 1.09 |
| 3.55 | 0.57 | 1.40 | 0.27 | 0.77 | 0.83 | 0.99 | 0.99 | 0.14 | 1.22 | 1.17 |
| 3.65 | 0.41 | 1.58 | 0.42 | 0.78 | 0.81 | 1.11 | 1.04 | 0.17 | 0.91 | 1.01 |
| 3.75 | 0.52 | 1.48 | 0.51 | 0.76 | 0.77 | 1.21 | 1.15 | 0.30 | 0.71 | 1.13 |
| 3.85 | 0.18 | 1.42 | 0.55 | 0.88 | 0.77 | 1.30 | 1.22 | 0.38 | 0.62 | 1.00 |
| 3.95 | 0.54 | 1.16 | 0.68 | 0.98 | 0.76 | 1.36 | 1.31 | 0.54 | 0.56 | 0.97 |
| 4.05 | 0.84 | 1.01 | 0.77 | 0.93 | 0.78 | 1.31 | 1.39 | 0.73 | 0.57 | 1.01 |
| 4.15 | 0.66 | 0.88 | 0.81 | 0.99 | 0.82 | 1.27 | 1.42 | 0.81 | 0.57 | 1.00 |
| 4.25 | 0.80 | 0.87 | 0.89 | 1.04 | 0.85 | 1.23 | 1.40 | 0.96 | 0.59 | 1.00 |
| 4.35 | 0.82 | 0.80 | 1.07 | 1.04 | 0.92 | 1.15 | 1.32 | 1.10 | 0.65 | 0.98 |
| 4.45 | 0.72 | 0.83 | 1.11 | 1.10 | 0.99 | 1.11 | 1.21 | 1.20 | 0.68 | 0.94 |
| 4.55 | 0.72 | 0.82 | 1.11 | 1.15 | 1.04 | 1.07 | 1.03 | 1.37 | 0.73 | 0.98 |
| 4.65 | 0.85 | 0.76 | 1.11 | 1.26 | 1.09 | 1.04 | 0.96 | 1.36 | 0.73 | 1.02 |
| 4.75 | 0.77 | 0.79 | 1.20 | 1.16 | 1.12 | 0.99 | 0.87 | 1.54 | 0.78 | 0.99 |
| 4.85 | 0.82 | 0.85 | 1.18 | 1.23 | 1.11 | 0.96 | 0.86 | 1.50 | 0.83 | 1.02 |
| 4.95 | 0.90 | 0.85 | 1.18 | 1.22 | 1.15 | 0.93 | 0.84 | 1.46 | 0.83 | 1.03 |
| 5.05 | 0.76 | 0.84 | 1.19 | 1.25 | 1.14 | 0.92 | 0.82 | 1.56 | 0.85 | 1.13 |
| 5.15 | 0.70 | 0.89 | 1.21 | 1.25 | 1.12 | 0.89 | 0.83 | 1.56 | 0.92 | 1.11 |
| 5.25 | 0.62 | 0.92 | 1.11 | 1.28 | 1.10 | 0.90 | 0.85 | 1.49 | 0.95 | 1.10 |
| 5.35 | 0.73 | 0.95 | 1.12 | 1.21 | 1.09 | 0.92 | 0.86 | 1.46 | 0.97 | 1.14 |
| 5.45 | 0.70 | 0.99 | 0.98 | 1.20 | 1.07 | 0.96 | 0.88 | 1.36 | 0.95 | 1.14 |
| 5.55 | 0.64 | 1.01 | 0.90 | 1.12 | 1.06 | 0.99 | 0.90 | 1.33 | 0.96 | 1.18 |
| 5.65 | 0.76 | 1.07 | 0.96 | 1.05 | 1.03 | 1.01 | 0.90 | 1.28 | 0.98 | 1.24 |
| 5.75 | 0.65 | 1.08 | 0.93 | 1.01 | 1.01 | 1.04 | 0.93 | 1.15 | 0.96 | 1.17 |
| 5.85 | 0.75 | 1.10 | 0.97 | 0.92 | 0.98 | 1.07 | 0.96 | 1.04 | 0.95 | 1.15 |
| 5.95 | 0.74 | 1.11 | 0.95 | 0.84 | 0.96 | 1.09 | 0.99 | 1.01 | 0.94 | 1.10 |

At 2540 K:

| r (Å) | B–B | B–O | B–P | B–Zn | O–O | O–P | O–Zn | P–P | P–Zn | Zn–Zn |
| --- | --- | --- | --- | --- | --- | --- | --- | --- | --- | --- |
| 1.15 | 0 | 0.47 | 0 | 0 | 0 | 0 | 0 | 0 | 0 | 0 |
| 1.25 | 0 | 5.23 | 0 | 0 | 0 | 0.01 | 0 | 0 | 0 | 0 |
| 1.35 | 0 | 10.88 | 0 | 0 | 0 | 0.77 | 0 | 0 | 0 | 0 |
| 1.45 | 0 | 7.65 | 0 | 0 | 0 | 8.51 | 0 | 0 | 0 | 0 |
| 1.55 | 0 | 3.03 | 0 | 0 | 0 | 12.58 | 0.03 | 0 | 0 | 0 |
| 1.65 | 0 | 1.02 | 0 | 0 | 0 | 6.32 | 0.39 | 0 | 0 | 0 |
| 1.75 | 0.14 | 0.38 | 0 | 0 | 0 | 1.88 | 1.83 | 0 | 0 | 0 |
| 1.85 | 0.13 | 0.14 | 0 | 0 | 0 | 0.51 | 3.40 | 0 | 0 | 0 |
| 1.95 | 0.06 | 0.09 | 0.03 | 0 | 0 | 0.13 | 3.63 | 0 | 0 | 0 |
| 2.05 | 0.16 | 0.07 | 0.10 | 0.02 | 0.05 | 0.05 | 2.73 | 0 | 0 | 0 |
| 2.15 | 0.20 | 0.06 | 0.24 | 0.06 | 0.26 | 0.02 | 1.95 | 0 | 0 | 0 |
| 2.25 | 1.24 | 0.09 | 0.31 | 0.10 | 0.87 | 0.02 | 1.37 | 0 | 0.03 | 0 |
| 2.35 | 1.71 | 0.12 | 0.46 | 0.26 | 1.75 | 0.01 | 0.95 | 0 | 0.13 | 0.03 |
| 2.45 | 2.34 | 0.14 | 1.19 | 0.59 | 2.55 | 0.02 | 0.75 | 0.03 | 0.32 | 0.05 |
| 2.55 | 2.37 | 0.23 | 2.65 | 0.95 | 2.64 | 0.04 | 0.64 | 0.05 | 0.78 | 0.11 |
| 2.65 | 1.39 | 0.37 | 3.79 | 1.15 | 2.12 | 0.07 | 0.59 | 0.23 | 1.26 | 0.17 |
| 2.75 | 1.02 | 0.50 | 3.86 | 1.43 | 1.45 | 0.12 | 0.55 | 0.55 | 1.69 | 0.28 |
| 2.85 | 0.59 | 0.59 | 3.23 | 1.64 | 1.05 | 0.23 | 0.57 | 0.99 | 2.31 | 0.45 |
| 2.95 | 0.31 | 0.75 | 2.04 | 1.80 | 0.87 | 0.32 | 0.59 | 1.10 | 2.65 | 0.59 |
| 3.05 | 0.32 | 0.91 | 0.87 | 1.49 | 0.87 | 0.42 | 0.66 | 1.03 | 3.07 | 0.79 |
| 3.15 | 0.23 | 1.03 | 0.41 | 1.19 | 0.87 | 0.58 | 0.67 | 0.69 | 3.13 | 0.90 |
| 3.25 | 0.39 | 1.13 | 0.24 | 1.03 | 0.87 | 0.67 | 0.76 | 0.35 | 2.95 | 1.00 |
| 3.35 | 0.44 | 1.27 | 0.24 | 0.83 | 0.88 | 0.78 | 0.81 | 0.18 | 2.42 | 1.08 |
| 3.45 | 0.59 | 1.33 | 0.29 | 0.69 | 0.85 | 0.89 | 0.89 | 0.14 | 1.74 | 1.05 |
| 3.55 | 0.61 | 1.44 | 0.31 | 0.72 | 0.83 | 1.01 | 0.94 | 0.16 | 1.35 | 1.21 |
| 3.65 | 0.81 | 1.44 | 0.40 | 0.66 | 0.82 | 1.11 | 1.07 | 0.29 | 0.94 | 1.14 |
| 3.75 | 0.89 | 1.49 | 0.45 | 0.73 | 0.79 | 1.21 | 1.12 | 0.34 | 0.76 | 1.15 |
| 3.85 | 1.05 | 1.39 | 0.55 | 0.74 | 0.78 | 1.31 | 1.20 | 0.48 | 0.66 | 1.01 |
| 3.95 | 0.73 | 1.18 | 0.55 | 0.76 | 0.77 | 1.33 | 1.30 | 0.60 | 0.65 | 1.04 |
| 4.05 | 0.98 | 1.02 | 0.70 | 0.81 | 0.79 | 1.26 | 1.33 | 0.71 | 0.60 | 1.02 |
| 4.15 | 1.00 | 0.93 | 0.71 | 0.91 | 0.82 | 1.27 | 1.39 | 0.85 | 0.60 | 1.01 |
| 4.25 | 1.09 | 0.82 | 0.89 | 0.92 | 0.87 | 1.21 | 1.37 | 1.05 | 0.61 | 1.08 |
| 4.35 | 1.00 | 0.80 | 0.97 | 1.01 | 0.93 | 1.13 | 1.29 | 1.15 | 0.65 | 1.03 |
| 4.45 | 1.21 | 0.79 | 0.99 | 1.07 | 0.96 | 1.09 | 1.17 | 1.19 | 0.67 | 0.99 |
| 4.55 | 1.09 | 0.83 | 1.03 | 1.11 | 1.01 | 1.06 | 1.06 | 1.39 | 0.71 | 1.02 |
| 4.65 | 1.19 | 0.79 | 1.02 | 1.12 | 1.07 | 1.04 | 1.00 | 1.42 | 0.75 | 0.99 |
| 4.75 | 1.06 | 0.82 | 1.04 | 1.15 | 1.11 | 0.97 | 0.91 | 1.44 | 0.74 | 1.01 |
| 4.85 | 0.94 | 0.83 | 1.20 | 1.19 | 1.13 | 0.96 | 0.89 | 1.44 | 0.82 | 1.02 |
| 4.95 | 1.05 | 0.85 | 1.10 | 1.17 | 1.12 | 0.93 | 0.84 | 1.53 | 0.87 | 1.04 |
| 5.05 | 1.03 | 0.88 | 1.08 | 1.27 | 1.13 | 0.92 | 0.85 | 1.53 | 0.89 | 1.10 |
| 5.15 | 1.09 | 0.89 | 1.11 | 1.21 | 1.12 | 0.91 | 0.83 | 1.45 | 0.92 | 1.10 |
| 5.25 | 0.89 | 0.91 | 1.08 | 1.21 | 1.11 | 0.90 | 0.85 | 1.52 | 0.94 | 1.09 |
| 5.35 | 0.90 | 0.98 | 1.01 | 1.19 | 1.09 | 0.94 | 0.86 | 1.37 | 0.98 | 1.18 |
| 5.45 | 0.88 | 1.01 | 1.05 | 1.14 | 1.09 | 0.95 | 0.87 | 1.29 | 0.98 | 1.16 |
| 5.55 | 0.78 | 1.00 | 1.00 | 1.07 | 1.05 | 0.99 | 0.88 | 1.32 | 1.00 | 1.17 |
| 5.65 | 0.96 | 1.04 | 0.95 | 1.05 | 1.02 | 1.04 | 0.90 | 1.23 | 0.97 | 1.14 |
| 5.75 | 0.82 | 1.09 | 0.94 | 0.97 | 1.00 | 1.04 | 0.96 | 1.17 | 0.99 | 1.11 |
| 5.85 | 0.97 | 1.08 | 0.96 | 0.93 | 0.98 | 1.08 | 0.96 | 1.07 | 1.00 | 1.14 |
| 5.95 | 0.80 | 1.12 | 0.94 | 0.86 | 0.96 | 1.09 | 0.98 | 1.02 | 0.98 | 1.15 |

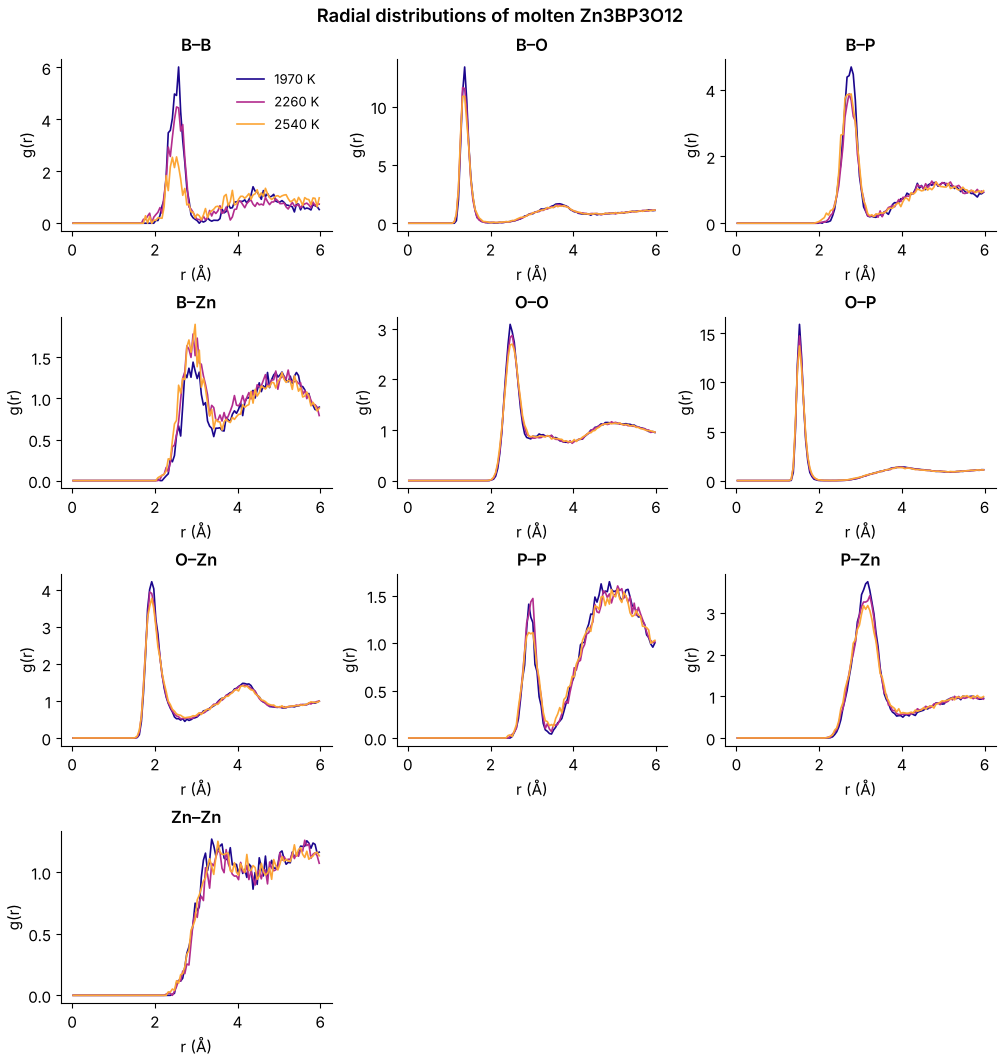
The radial distribution of each pair of elements in molten Zn3BP3O12, at 1970, 2260 and 2540 K.

The number of neighbours is the integral of 4πr²ρ g(r) out to the minimum after the first peak, on the finer steps. A peak under 0.8 doesn't count, and a pair is left out unless g(r), smoothed, then falls to under 1 and under 0.6 of the peak within the range gathered.

| T (K) | Pair | Peak (Å) | Height | Minimum (Å) | Of the second round the first | Of the first round the second |
| --- | --- | --- | --- | --- | --- | --- |
| 1970 | B–B | 2.58 | 6.0 | 3.15 | 0.62 | 0.62 |
| 2260 | B–B | 2.53 | 4.5 | 3.15 | 0.57 | 0.57 |
| 2540 | B–B | 2.53 | 2.6 | 3.10 | 0.34 | 0.34 |
| 1970 | B–O | 1.38 | 13.4 | 2.15 | 3.14 | 0.26 |
| 2260 | B–O | 1.33 | 11.6 | 2.10 | 3.01 | 0.25 |
| 2540 | B–O | 1.38 | 10.9 | 2.10 | 3.03 | 0.25 |
| 1970 | B–P | 2.78 | 4.7 | 3.35 | 1.98 | 0.66 |
| 2260 | B–P | 2.73 | 3.9 | 3.30 | 1.71 | 0.57 |
| 2540 | B–P | 2.78 | 3.9 | 3.35 | 1.93 | 0.64 |
| 1970 | B–Zn | 2.93 | 1.4 | 3.45 | 1.14 | 0.38 |
| 2260 | B–Zn | 2.93 | 1.8 | 3.60 | 1.63 | 0.54 |
| 2540 | B–Zn | 2.98 | 1.9 | 3.65 | 1.68 | 0.56 |
| 1970 | O–O | 2.48 | 3.1 | 3.90 | 9.64 | 9.64 |
| 2260 | O–O | 2.53 | 2.9 | 4.00 | 10.11 | 10.11 |
| 2540 | O–O | 2.53 | 2.7 | 3.90 | 9.54 | 9.54 |
| 1970 | O–P | 1.53 | 15.9 | 2.30 | 1.00 | 4.00 |
| 2260 | O–P | 1.53 | 14.7 | 2.35 | 1.00 | 3.99 |
| 2540 | O–P | 1.53 | 13.7 | 2.35 | 1.00 | 3.98 |
| 1970 | O–Zn | 1.93 | 4.2 | 2.75 | 1.06 | 4.25 |
| 2260 | O–Zn | 1.88 | 3.9 | 2.75 | 1.05 | 4.19 |
| 2540 | O–Zn | 1.93 | 3.8 | 2.80 | 1.08 | 4.33 |
| 1970 | P–P | 2.93 | 1.4 | 3.45 | 0.58 | 0.58 |
| 2260 | P–P | 3.03 | 1.5 | 3.50 | 0.67 | 0.67 |
| 2540 | P–P | 2.93 | 1.1 | 3.50 | 0.63 | 0.63 |
| 1970 | P–Zn | 3.18 | 3.7 | 4.00 | 3.74 | 3.74 |
| 2260 | P–Zn | 3.23 | 3.4 | 4.00 | 3.62 | 3.62 |
| 2540 | P–Zn | 3.18 | 3.2 | 4.10 | 3.71 | 3.71 |

## Diffusion

The mean squared displacement of B, in Å²:

| Time (ps) | 1970 K | 2260 K | 2540 K |
| --- | --- | --- | --- |
| 0.1 | 0.31 | 0.39 | 0.45 |
| 0.2 | 0.55 | 0.71 | 0.84 |
| 0.3 | 0.68 | 0.92 | 1.13 |
| 0.4 | 0.77 | 1.08 | 1.36 |
| 0.7 | 0.90 | 1.41 | 1.91 |
| 1.2 | 1.07 | 1.89 | 2.66 |
| 1.9 | 1.32 | 2.56 | 3.72 |
| 3.1 | 1.69 | 3.64 | 5.49 |
| 5.0 | 2.12 | 5.46 | 7.91 |
| 7.5 | 2.70 | 8.20 | 10.75 |
| 10.0 | 3.16 | 10.74 | 13.85 |
| 12.5 | 3.65 | 13.84 | 17.40 |
| 15.0 | 4.19 | 16.82 | 20.71 |
| 17.5 | 4.50 | 20.61 | 24.70 |
| 20.0 | 4.53 | 23.47 | 28.65 |

The mean squared displacement of O, in Å²:

| Time (ps) | 1970 K | 2260 K | 2540 K |
| --- | --- | --- | --- |
| 0.1 | 0.55 | 0.68 | 0.75 |
| 0.2 | 0.92 | 1.16 | 1.32 |
| 0.3 | 1.14 | 1.47 | 1.73 |
| 0.4 | 1.29 | 1.72 | 2.06 |
| 0.7 | 1.57 | 2.26 | 2.84 |
| 1.2 | 1.95 | 3.01 | 3.89 |
| 1.9 | 2.43 | 3.95 | 5.20 |
| 3.1 | 3.17 | 5.34 | 7.15 |
| 5.0 | 4.05 | 7.41 | 9.80 |
| 7.5 | 5.00 | 9.87 | 12.70 |
| 10.0 | 5.85 | 12.38 | 15.69 |
| 12.5 | 6.61 | 14.69 | 19.02 |
| 15.0 | 7.33 | 17.06 | 22.09 |
| 17.5 | 8.08 | 19.59 | 24.87 |
| 20.0 | 8.59 | 21.95 | 27.35 |

The mean squared displacement of P, in Å²:

| Time (ps) | 1970 K | 2260 K | 2540 K |
| --- | --- | --- | --- |
| 0.1 | 0.25 | 0.30 | 0.34 |
| 0.2 | 0.46 | 0.58 | 0.68 |
| 0.3 | 0.59 | 0.78 | 0.93 |
| 0.4 | 0.67 | 0.91 | 1.12 |
| 0.7 | 0.80 | 1.22 | 1.57 |
| 1.2 | 0.98 | 1.63 | 2.20 |
| 1.9 | 1.22 | 2.19 | 3.03 |
| 3.1 | 1.62 | 3.12 | 4.35 |
| 5.0 | 2.11 | 4.60 | 6.33 |
| 7.5 | 2.64 | 6.48 | 8.69 |
| 10.0 | 3.20 | 8.58 | 11.29 |
| 12.5 | 3.75 | 10.48 | 13.99 |
| 15.0 | 4.31 | 12.58 | 16.84 |
| 17.5 | 4.95 | 14.86 | 19.20 |
| 20.0 | 5.41 | 17.03 | 21.37 |

The mean squared displacement of Zn, in Å²:

| Time (ps) | 1970 K | 2260 K | 2540 K |
| --- | --- | --- | --- |
| 0.1 | 0.43 | 0.51 | 0.57 |
| 0.2 | 0.88 | 1.10 | 1.27 |
| 0.3 | 1.17 | 1.52 | 1.81 |
| 0.4 | 1.38 | 1.84 | 2.25 |
| 0.7 | 1.83 | 2.62 | 3.35 |
| 1.2 | 2.50 | 3.79 | 5.05 |
| 1.9 | 3.39 | 5.41 | 7.39 |
| 3.1 | 4.87 | 8.16 | 11.36 |
| 5.0 | 6.99 | 12.58 | 17.60 |
| 7.5 | 9.68 | 18.32 | 25.46 |
| 10.0 | 12.67 | 24.16 | 33.27 |
| 12.5 | 15.39 | 29.53 | 40.54 |
| 15.0 | 18.27 | 35.56 | 47.91 |
| 17.5 | 20.88 | 41.77 | 56.25 |
| 20.0 | 23.95 | 47.61 | 64.65 |

D is a sixth of the slope between a tenth and four tenths of the run, with an error from resampling the atoms. The table has it in 10⁻⁵ cm²/s, which is a tenth of an Å²/ps.

| Element | 1970 K | 2260 K | 2540 K |
| --- | --- | --- | --- |
| B | 0.28 ± 0.05 | 2.02 ± 0.26 | 2.31 ± 0.56 |
| O | 0.51 ± 0.03 | 1.61 ± 0.09 | 1.99 ± 0.10 |
| P | 0.37 ± 0.04 | 1.38 ± 0.15 | 1.71 ± 0.12 |
| Zn | 1.88 ± 0.19 | 3.89 ± 0.35 | 5.18 ± 0.68 |

## Ionic conductivity

If the ions moved independently with their nominal charges, σ would be Σ N q² D / (V kT), which is 16.02 S/cm when q is in e, D in Å²/ps, V in Å³ and kT in eV. At 1970 K that is 16.02 × (16 × 3² × 0.0283 + 192 × 2² × 0.0506 + 48 × 5² × 0.0372 + 48 × 2² × 0.1878)/(4509 × 0.1698) = 2.59 S/cm. Ions that are bound in a complex move together and carry less. So the second value uses the growth of the squared total dipole, Σ q r, between 1 and 3 ps, in the place of 6 t Σ N q² D. Its error is from five blocks.

| T (K) | Independent (S/cm) | Dipole's growth over 6 t V (e²/Å ps) | Together (S/cm) |
| --- | --- | --- | --- |
| 1970 | 2.59 ± 0.14 | 1.37e-2 ± 2.36e-3 | 1.29 ± 0.22 |
| 2260 | 7.10 ± 0.38 | 2.72e-2 ± 3.67e-3 | 2.24 ± 0.30 |
| 2540 | 7.88 ± 0.36 | 3.40e-2 ± 7.54e-3 | 2.49 ± 0.55 |

## Viscosity

The viscosity is V/kT times the integral of a shear stress's correlation with itself. Five independent shear stresses were followed, each in two halves of the run, and the error is the standard error of those ten. The table has the integral in mPa s against its upper limit.

| Limit (ps) | 1970 K | 2260 K | 2540 K |
| --- | --- | --- | --- |
| 0.2 | 2.37 ± 0.19 | 2.61 ± 0.29 | 2.21 ± 0.15 |
| 0.4 | 3.57 ± 0.32 | 3.87 ± 0.52 | 3.03 ± 0.27 |
| 0.6 | 4.47 ± 0.47 | 4.79 ± 0.71 | 3.62 ± 0.39 |
| 0.8 | 5.22 ± 0.62 | 5.52 ± 0.93 | 4.14 ± 0.49 |
| 1.0 | 5.89 ± 0.80 | 6.06 ± 1.11 | 4.47 ± 0.59 |
| 1.2 | 6.48 ± 0.98 | 6.51 ± 1.25 | 4.70 ± 0.67 |
| 1.4 | 7.05 ± 1.09 | 6.91 ± 1.39 | 4.84 ± 0.70 |
| 1.6 | 7.50 ± 1.22 | 7.31 ± 1.51 | 4.97 ± 0.74 |
| 1.8 | 7.91 ± 1.36 | 7.63 ± 1.60 | 5.10 ± 0.82 |
| 2.0 | 8.37 ± 1.52 | 8.02 ± 1.71 | 5.26 ± 0.93 |
| 2.2 | 8.71 ± 1.68 | 8.15 ± 1.80 | 5.40 ± 1.01 |
| 2.4 | 9.04 ± 1.76 | 8.43 ± 1.95 | 5.58 ± 1.09 |
| 2.6 | 9.38 ± 1.85 | 8.69 ± 2.09 | 5.43 ± 1.14 |
| 2.8 | 9.71 ± 1.97 | 9.04 ± 2.22 | 5.55 ± 1.24 |
| 3.0 | 10.04 ± 2.08 | 9.38 ± 2.37 | 5.68 ± 1.35 |
| 3.2 | 10.52 ± 2.20 | 9.54 ± 2.54 | 5.78 ± 1.49 |
| 3.4 | 10.89 ± 2.35 | 9.72 ± 2.65 | 6.00 ± 1.57 |
| 3.6 | 11.22 ± 2.47 | 9.87 ± 2.79 | 6.26 ± 1.67 |
| 3.8 | 11.58 ± 2.60 | 9.86 ± 2.90 | 6.46 ± 1.78 |
| 4.0 | 11.88 ± 2.76 | 9.80 ± 3.01 | 6.64 ± 1.90 |

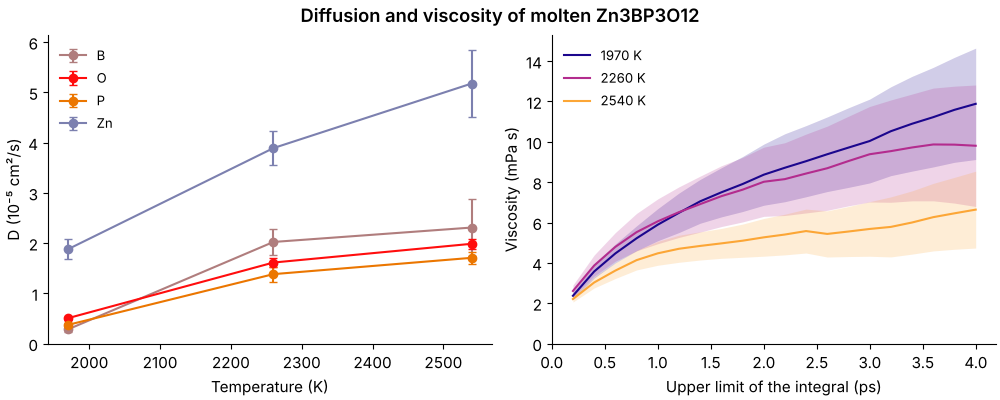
Each element's diffusion coefficient in molten Zn3BP3O12 against temperature (left), and the Green–Kubo integral of its shear stress with its standard error (right). Its noise grows with the limit, so a viscosity is read from the first stretch that rises by under 15%, if there is one, and leaves out any later drift.

Noise grows with the limit, so the value taken is the mean over the first stretch, from 0.6, 1, 1.4 or 2 ps to twice that, in which the integral rises by under 15%. Half that stretch's change is added to its error in quadrature. Failing such a stretch the last is used, and gives only a lower limit if the rise is larger than the error. At 1970 K it is over 10.12 ± 2.75 mPa s, from 2 to 4 ps. At 2260 K it is 9.14 ± 2.53 mPa s, from 2 to 4 ps. At 2540 K it is 5.27 ± 1.02 mPa s, from 1.4 to 2.8 ps.
